# Bound pairs of defects: Cs5NaSb2O8, polymorph F1

The nominal charges in Cs5NaSb2O8 are Cs +1, Na +1, Sb +5 and O -2.

Defects of opposite charge attract, and two antisites that undo each other can sit side by side. So the cheapest neutral exchanges or pairs of vacancies were put in one cell and relaxed, the first on its chosen site and the second on the nearest site of its kind. A vacancy near its own interstitial wasn't tried. Such a pair may heal, but where it doesn't it can be much cheaper than the two apart. Such a cell is neutral, but its dipole still meets its images. That is taken away as for two point charges, of the size that the two have when apart, in the static permittivity, and half of it joins the error bar, taken at their nominal charges if those are larger.

The supercell of 64 atoms, the settings of VASP's r²SCAN+rVV10, the formation energy and the crystal's chemical potentials are those of the native point defects. There the perfect cell's energy was −1006.7581 eV, and HSE06's band edges gave E_v = −0.142 eV and a gap of 4.59 eV.

## The Cs-on-Na antisite with the Na-on-Cs antisite

The two sites are 3.38 Å apart in the perfect crystal. VASP printed this energy after each step of the relaxation, in eV, and then these last iterations.

```
   1 F= -.10010179E+04 E0= -.10010179E+04  d E =-.511646E-14
   1 F= -.10034017E+04 E0= -.10034017E+04  d E =-.100340E+04
   2 F= -.10042415E+04 E0= -.10042415E+04  d E =-.100424E+04
   3 F= -.10047372E+04 E0= -.10047372E+04  d E =-.100474E+04
   4 F= -.10050783E+04 E0= -.10050783E+04  d E =-.100508E+04
   5 F= -.10053076E+04 E0= -.10053076E+04  d E =-.100531E+04
   6 F= -.10053188E+04 E0= -.10053188E+04  d E =-.100532E+04
   7 F= -.10054395E+04 E0= -.10054395E+04  d E =-.100544E+04
   8 F= -.10054317E+04 E0= -.10054317E+04  d E =-.100543E+04
   9 F= -.10055631E+04 E0= -.10055631E+04  d E =-.100556E+04
  10 F= -.10055297E+04 E0= -.10055297E+04  d E =-.100553E+04
  11 F= -.10056491E+04 E0= -.10056491E+04  d E =-.100565E+04
  12 F= -.10057106E+04 E0= -.10057106E+04  d E =-.100571E+04
  13 F= -.10056885E+04 E0= -.10056885E+04  d E =-.100569E+04
  14 F= -.10057327E+04 E0= -.10057327E+04  d E =-.100573E+04
  15 F= -.10057432E+04 E0= -.10057432E+04  d E =-.100574E+04
  16 F= -.10057501E+04 E0= -.10057501E+04  d E =-.100575E+04
  17 F= -.10057538E+04 E0= -.10057538E+04  d E =-.100575E+04
  18 F= -.10057576E+04 E0= -.10057576E+04  d E =-.100576E+04
  19 F= -.10057629E+04 E0= -.10057629E+04  d E =-.100576E+04
  20 F= -.10057668E+04 E0= -.10057668E+04  d E =-.100577E+04
  21 F= -.10057715E+04 E0= -.10057715E+04  d E =-.100577E+04
  22 F= -.10057724E+04 E0= -.10057724E+04  d E =-.100577E+04
  23 F= -.10057818E+04 E0= -.10057818E+04  d E =-.100578E+04
  24 F= -.10057839E+04 E0= -.10057839E+04  d E =-.100578E+04
  25 F= -.10057893E+04 E0= -.10057893E+04  d E =-.100579E+04
  26 F= -.10057906E+04 E0= -.10057906E+04  d E =-.100579E+04
  27 F= -.10057969E+04 E0= -.10057969E+04  d E =-.100580E+04
  28 F= -.10057970E+04 E0= -.10057970E+04  d E =-.100580E+04
  29 F= -.10058007E+04 E0= -.10058007E+04  d E =-.100580E+04
  30 F= -.10058001E+04 E0= -.10058001E+04  d E =-.100580E+04
  31 F= -.10058022E+04 E0= -.10058022E+04  d E =-.100580E+04
  32 F= -.10058017E+04 E0= -.10058017E+04  d E =-.100580E+04
  33 F= -.10058035E+04 E0= -.10058035E+04  d E =-.100580E+04
  34 F= -.10058013E+04 E0= -.10058013E+04  d E =-.100580E+04
  35 F= -.10058037E+04 E0= -.10058037E+04  d E =-.100580E+04
   1 F= -.10058027E+04 E0= -.10058027E+04  d E =-.893135E-14

       N       E                     dE             d eps       ncg     rms          rms(c)
...
DAV:   4    -0.100580675781E+04   -0.82865E-02   -0.19525E-01   536   0.105E+00    0.474E-01
DAV:   5    -0.100580427854E+04    0.24793E-02   -0.35659E-02   520   0.488E-01    0.209E-01
DAV:   6    -0.100580344197E+04    0.83656E-03   -0.43815E-03   520   0.194E-01    0.151E-01
DAV:   7    -0.100580285631E+04    0.58566E-03   -0.45760E-03   576   0.222E-01    0.922E-02
DAV:   8    -0.100580271126E+04    0.14505E-03   -0.20623E-03   568   0.128E-01    0.434E-02
DAV:   9    -0.100580270792E+04    0.33376E-05   -0.35732E-04   320   0.500E-02
   1 F= -.10058027E+04 E0= -.10058027E+04  d E =-.893135E-14

  free  energy   TOTEN  =     -1005.80270792 eV
  energy  without entropy=    -1005.80270792  energy(sigma->0) =    -1005.80270792
```

With the other k-point the same atoms gave this.

```
   1 F= -.10057592E+04 E0= -.10057592E+04  d E =-.387710E-11
```

Among the native defects, the two relaxed states gave these values.

| State | E_defect − E_perfect (eV) | Far atoms' constant (V) | E_corr (eV) | E_f against the pure elements, at E_F = 0 (eV) |
|---|---|---|---|---|
| Cs-on-Na antisite at 0 | −20.643 | 0.000 | 0.000 | 0.64 |
| Na-on-Cs antisite at 0 | 21.852 | 0.000 | 0.000 | 0.57 |

The pair's cell lies −1005.8027 − (−1006.7581) = 0.955 eV from the perfect one, and its largest force ended at 0.100 eV/Å. The relaxation and the second sampling of k took 44 min of wall time on 16 CPU cores. Far apart the two are cheapest at charges 0 and 0, where they cost (−20.643) + (0.000) + (21.852) + (0.000) = 1.209 eV, counting each one's difference and its correction. Their binding energy is 1.209 − (0.955) = 0.25 ± 0.01 eV, where a positive value means that they attract. The error bar covers the k-points, the corrections and the three relaxations, and leaves out strain between images and the functional. An exchange adds and removes nothing, so the pair costs 0.96 eV under any conditions.

## The Cs-on-Sb antisite with the Sb-on-Cs antisite

The two sites are 3.80 Å apart in the perfect crystal. VASP printed this energy after each step of the relaxation, in eV, and then these last iterations.

```
   1 F= -.98646544E+03 E0= -.98645663E+03  d E =-.176156E-01
   1 F= -.98960487E+03 E0= -.98960259E+03  d E =-.989605E+03
   2 F= -.99114061E+03 E0= -.99114061E+03  d E =-.991141E+03
   3 F= -.99262636E+03 E0= -.99262636E+03  d E =-.992626E+03
   4 F= -.99428781E+03 E0= -.99428781E+03  d E =-.994288E+03
   5 F= -.99583346E+03 E0= -.99583346E+03  d E =-.995833E+03
   6 F= -.99686566E+03 E0= -.99686566E+03  d E =-.996866E+03
   7 F= -.99730936E+03 E0= -.99730936E+03  d E =-.997309E+03
   8 F= -.99741749E+03 E0= -.99741749E+03  d E =-.997417E+03
   9 F= -.99760240E+03 E0= -.99760240E+03  d E =-.997602E+03
  10 F= -.99750671E+03 E0= -.99750671E+03  d E =-.997507E+03
  11 F= -.99809774E+03 E0= -.99809774E+03  d E =-.998098E+03
  12 F= -.99823518E+03 E0= -.99823518E+03  d E =-.998235E+03
  13 F= -.99842664E+03 E0= -.99842664E+03  d E =-.998427E+03
  14 F= -.99858982E+03 E0= -.99858982E+03  d E =-.998590E+03
  15 F= -.99883785E+03 E0= -.99883785E+03  d E =-.998838E+03
  16 F= -.99869266E+03 E0= -.99869266E+03  d E =-.998693E+03
  17 F= -.99911252E+03 E0= -.99911252E+03  d E =-.999113E+03
  18 F= -.99931924E+03 E0= -.99931924E+03  d E =-.999319E+03
  19 F= -.99943412E+03 E0= -.99943412E+03  d E =-.999434E+03
  20 F= -.99958085E+03 E0= -.99958085E+03  d E =-.999581E+03
  21 F= -.99964353E+03 E0= -.99964353E+03  d E =-.999644E+03
  22 F= -.99958161E+03 E0= -.99958161E+03  d E =-.999582E+03
  23 F= -.99992815E+03 E0= -.99992815E+03  d E =-.999928E+03
  24 F= -.99878098E+03 E0= -.99878098E+03  d E =-.998781E+03
  25 F= -.99995509E+03 E0= -.99995509E+03  d E =-.999955E+03
  26 F= -.10000956E+04 E0= -.10000956E+04  d E =-.100010E+04
  27 F= -.10000652E+04 E0= -.10000652E+04  d E =-.100007E+04
  28 F= -.10001795E+04 E0= -.10001795E+04  d E =-.100018E+04
  29 F= -.10001494E+04 E0= -.10001494E+04  d E =-.100015E+04
  30 F= -.10002077E+04 E0= -.10002077E+04  d E =-.100021E+04
  31 F= -.10002129E+04 E0= -.10002129E+04  d E =-.100021E+04
  32 F= -.10002275E+04 E0= -.10002275E+04  d E =-.100023E+04
  33 F= -.10002233E+04 E0= -.10002233E+04  d E =-.100022E+04
  34 F= -.10002377E+04 E0= -.10002377E+04  d E =-.100024E+04
  35 F= -.10002356E+04 E0= -.10002356E+04  d E =-.100024E+04
  36 F= -.10002447E+04 E0= -.10002447E+04  d E =-.100024E+04
  37 F= -.10002414E+04 E0= -.10002414E+04  d E =-.100024E+04
  38 F= -.10002481E+04 E0= -.10002481E+04  d E =-.100025E+04
  39 F= -.10002468E+04 E0= -.10002468E+04  d E =-.100025E+04
  40 F= -.10002504E+04 E0= -.10002504E+04  d E =-.100025E+04
  41 F= -.10002488E+04 E0= -.10002488E+04  d E =-.100025E+04
  42 F= -.10002516E+04 E0= -.10002516E+04  d E =-.100025E+04
   1 F= -.10002514E+04 E0= -.10002514E+04  d E =-.177498E-32

       N       E                     dE             d eps       ncg     rms          rms(c)
...
DAV:   3    -0.100025011788E+04    0.46861E-01   -0.19762E-01   528   0.117E+00    0.249E-01
DAV:   4    -0.100025295353E+04   -0.28356E-02   -0.52430E-02   528   0.537E-01    0.254E-01
DAV:   5    -0.100025210027E+04    0.85326E-03   -0.93546E-03   544   0.237E-01    0.110E-01
DAV:   6    -0.100025178666E+04    0.31361E-03   -0.16784E-03   480   0.111E-01    0.751E-02
DAV:   7    -0.100025150345E+04    0.28322E-03   -0.12992E-03   512   0.130E-01    0.521E-02
DAV:   8    -0.100025144605E+04    0.57399E-04   -0.56984E-04   392   0.661E-02
   1 F= -.10002514E+04 E0= -.10002514E+04  d E =-.177498E-32

  free  energy   TOTEN  =     -1000.25144605 eV
  energy  without entropy=    -1000.25144605  energy(sigma->0) =    -1000.25144605
```

With the other k-point the same atoms gave this.

```
   1 F= -.10001974E+04 E0= -.10001974E+04  d E =-.140289E-24
```

Among the native defects, the two relaxed states gave these values.

| State | E_defect − E_perfect (eV) | Far atoms' constant (V) | E_corr (eV) | E_f against the pure elements, at E_F = 0 (eV) |
|---|---|---|---|---|
| Cs-on-Sb antisite at −1 | 11.847 | 0.119 | 0.317 | 11.33 |
| Sb-on-Cs antisite at +1 | −0.562 | −0.084 | 0.282 | 0.56 |

The pair's cell lies −1000.2514 − (−1006.7581) = 6.507 eV from the perfect one, and its largest force ended at 0.051 eV/Å. The relaxation and the second sampling of k took 59 min of wall time on 16 CPU cores. Far apart the two are cheapest at charges −1 and +1, where they cost (11.847) + (0.317) + (−0.562) + (0.282) = 11.884 eV, counting each one's difference and its correction. Two such point charges attract by 0.439 eV among their images and by 0.406 eV alone, so +0.033 eV is added to the pair's cell. Their binding energy is 11.884 − (6.540) = 5.34 ± 0.32 eV, where a positive value means that they attract. The error bar covers the k-points, the corrections and the three relaxations, and leaves out strain between images and the functional. An exchange adds and removes nothing, so the pair costs 6.54 eV under any conditions.

At the undoped crystal's Fermi level at 600 K a lone defect can take another charge. In their lowest charges there, the two cost 9.83 eV when O-rich and 11.75 eV when O-poor, so against those the neutral pair is bound by 3.29 and 5.21 eV. A charged pair wasn't tried, and could bind more.

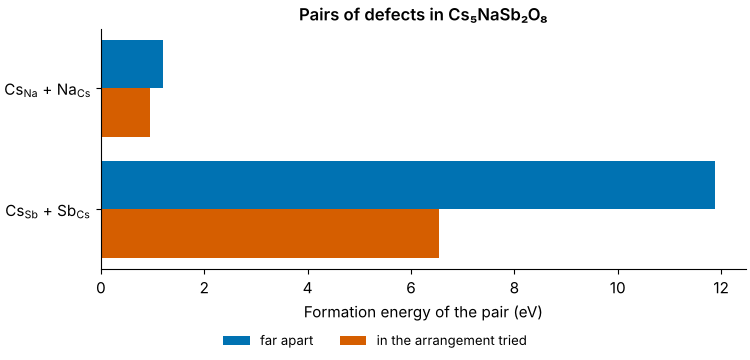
Each neutral pair's formation energy with its two defects far apart, and with the second on the nearest site of its kind to the first one's chosen site, which needn't be the closest pair in the crystal. The difference is their binding energy. A subscript is the site.

One arrangement of each pair was tried: the first defect on its chosen site, and the second on the nearest to that, which needn't be its own best. Another may bind more strongly.
